# The orderings of Li18ScAlCrGa2FeP12 on framework F4

The nominal charges in Li18ScAlCrGa2FeP12 are Li +1, Sc +3, Al +3, Cr +3, Ga +3, Fe +3 and P -3. This lists ways in which its elements can be arranged on one framework, each relaxed, atoms and cell together. These energies come from a learned interatomic potential, not from DFT, and are for static structures at zero pressure.

Framework F4 was taken from state S2142. In its cell of 36 atoms, Al, Sc, Cr, Fe and Ga share sites, which gives 360 arrangements. With the shared sites taken as alike it has space group P1, and 1 symmetry operations map the cell on itself. Symmetry leaves 360 distinct ones, and all were relaxed. In 4 the atoms left the framework as they relaxed.

The mean cell, in Å and degrees: a 6.919, b 7.592, c 11.015, α 91.0, β 79.3, γ 91.3
Its other atoms, in fractional coordinates:
Li 0.645 0.908 0.321
Li 0.415 0.293 0.584
Li 0.539 0.968 0.055
Li 0.442 0.264 0.857
Li 0.723 0.220 0.195
Li 0.454 0.958 0.770
Li 0.495 0.594 0.712
Li 0.118 0.314 0.461
Li 0.770 0.209 0.424
Li 0.348 0.366 0.195
Li 0.122 0.777 0.747
Li 0.533 0.507 0.388
Li 0.162 0.710 0.091
Li 0.883 0.646 0.587
Li 0.270 0.936 0.519
Li 0.509 0.593 0.974
Li 0.771 0.622 0.181
Li 0.879 0.655 0.934
P 0.197 0.073 0.058
P 0.178 0.099 0.726
P 0.444 0.177 0.365
P 0.719 0.332 0.987
P 0.748 0.329 0.643
P 0.967 0.428 0.273
P 0.209 0.544 0.890
P 0.254 0.593 0.560
P 0.434 0.713 0.209
P 0.940 0.912 0.429
P 0.723 0.828 0.795
P 0.908 0.931 0.099
The shared sites:
1 0.024 0.389 0.750
2 0.145 0.654 0.364
3 0.882 0.037 0.637
4 0.216 0.009 0.270
5 0.039 0.352 0.050
6 0.896 0.060 0.901

Each line gives the elements on the shared sites in that order, the space group before relaxing if it isn't P1, the number of arrangements that symmetry makes the same as this one, the relaxed volume in Å³/atom, and the energy in meV per atom above the lowest state of Li18ScAlCrGa2FeP12 that the search found. These are the 100 lowest of the 360, in no order.

Sc Cr Ga Fe Al Ga, ×1, 15.72, +107.2
Cr Al Fe Sc Ga Ga, ×1, 15.58, +106.6
Cr Ga Al Ga Sc Fe, ×1, 15.64, +109.9
Cr Al Ga Sc Ga Fe, ×1, 15.42, +101.1
Ga Ga Al Cr Fe Sc, ×1, 15.64, +107.7
Sc Fe Ga Al Cr Ga, ×1, 15.66, +109.0
Sc Fe Ga Ga Cr Al, ×1, 15.75, +109.2
Sc Ga Fe Cr Al Ga, ×1, 15.42, +96.8
Sc Ga Ga Cr Al Fe, ×1, 15.54, +98.1
Al Ga Ga Cr Fe Sc, ×1, 15.64, +105.8
Sc Fe Cr Ga Al Ga, ×1, 15.69, +107.5
Sc Ga Fe Ga Cr Al, ×1, 15.69, +104.1
Fe Al Ga Cr Ga Sc, ×1, 15.64, +105.3
Sc Ga Fe Al Cr Ga, ×1, 15.68, +105.3
Sc Ga Ga Al Cr Fe, ×1, 15.56, +97.5
Cr Ga Ga Sc Fe Al, ×1, 15.42, +102.8
Sc Ga Al Cr Fe Ga, ×1, 15.39, +97.1
Fe Ga Ga Sc Al Cr, ×1, 15.50, +103.2
Sc Ga Al Fe Cr Ga, ×1, 15.61, +110.1
Sc Ga Cr Ga Al Fe, ×1, 15.59, +97.9
Cr Al Sc Ga Ga Fe, ×1, 15.73, +105.6
Sc Fe Al Ga Ga Cr, ×1, 15.66, +98.5
Sc Al Cr Fe Ga Ga, ×1, 15.66, +105.3
Ga Al Fe Sc Ga Cr, ×1, 15.52, +108.3
Sc Fe Ga Cr Al Ga, ×1, 15.56, +105.5
Sc Al Ga Fe Cr Ga, ×1, 15.40, +101.7
Sc Ga Ga Al Fe Cr, ×1, 15.50, +94.3
Sc Ga Cr Al Ga Fe, ×1, 15.58, +95.7
Cr Fe Al Sc Ga Ga, ×1, 15.64, +106.9
Cr Ga Ga Al Fe Sc, ×1, 15.62, +105.9
Sc Al Ga Cr Fe Ga, ×1, 15.39, +99.2
Al Ga Fe Sc Ga Cr, ×1, 15.50, +104.2
Fe Ga Al Cr Ga Sc, ×1, 15.66, +105.7
Sc Fe Ga Cr Ga Al, ×1, 15.55, +94.9
Sc Cr Ga Fe Ga Al, ×1, 15.75, +105.5
Sc Ga Ga Fe Al Cr, ×1, 15.54, +97.5
Sc Al Fe Ga Ga Cr, ×1, 15.61, +93.7
Ga Fe Al Sc Ga Cr, ×1, 15.60, +103.5
Ga Al Ga Cr Fe Sc, ×1, 15.62, +107.9
Cr Al Fe Ga Ga Sc, ×1, 15.68, +108.2
Sc Cr Al Ga Ga Fe, ×1, 15.71, +105.3
Sc Ga Fe Cr Ga Al, ×1, 15.44, +94.7
Sc Al Cr Ga Fe Ga, ×1, 15.67, +104.3
Al Fe Ga Sc Ga Cr, ×1, 15.61, +103.1
Sc Fe Cr Al Ga Ga, ×1, 15.71, +104.6
Sc Fe Cr Ga Ga Al, ×1, 15.72, +105.5
Cr Ga Al Sc Ga Fe, ×1, 15.41, +97.5
Sc Al Fe Cr Ga Ga, ×1, 15.43, +96.2
Cr Ga Fe Al Ga Sc, ×1, 15.66, +107.9
Sc Ga Cr Ga Fe Al, ×1, 15.66, +104.5
Sc Ga Cr Al Fe Ga, ×1, 15.66, +104.9
Sc Al Ga Cr Ga Fe, ×1, 15.51, +97.4
Ga Fe Ga Sc Al Cr, ×1, 15.62, +106.8
Al Ga Ga Sc Fe Cr, ×1, 15.41, +101.0
Sc Fe Al Ga Cr Ga, ×1, 15.73, +109.5
Sc Ga Al Fe Ga Cr, ×1, 15.54, +94.5
Cr Ga Al Fe Ga Sc, ×1, 15.66, +107.0
Ga Ga Al Sc Fe Cr, ×1, 15.44, +101.9
Cr Ga Fe Sc Al Ga, ×1, 15.55, +107.2
Cr Ga Ga Sc Al Fe, ×1, 15.40, +100.3
Sc Cr Ga Ga Al Fe, ×1, 15.72, +108.5
Sc Cr Fe Ga Al Ga, ×1, 15.76, +107.8
Sc Ga Fe Al Ga Cr, ×1, 15.57, +94.7
Sc Ga Ga Cr Fe Al, ×1, 15.40, +97.3
Cr Al Ga Ga Fe Sc, ×1, 15.65, +106.7
Sc Al Cr Ga Ga Fe, ×1, 15.59, +94.6
Sc Cr Al Ga Fe Ga, ×1, 15.72, +110.3
Cr Ga Sc Ga Al Fe, ×1, 15.71, +108.9
Sc Ga Cr Fe Al Ga, ×1, 15.54, +108.5
Ga Ga Fe Sc Al Cr, ×1, 15.53, +108.7
Sc Ga Al Ga Cr Fe, ×1, 15.58, +97.4
Cr Ga Al Sc Fe Ga, ×1, 15.55, +104.2
Cr Fe Ga Al Ga Sc, ×1, 15.71, +110.3
Sc Fe Ga Al Ga Cr, ×1, 15.62, +98.0
Fe Ga Ga Cr Al Sc, ×1, 15.67, +109.0
Cr Fe Ga Sc Al Ga, ×1, 15.63, +109.7
Fe Al Ga Sc Ga Cr, ×1, 15.49, +103.6
Sc Al Ga Ga Fe Cr, ×1, 15.54, +95.1
Fe Ga Al Sc Ga Cr, ×1, 15.48, +99.9
Cr Ga Sc Al Ga Fe, ×1, 15.73, +106.2
Sc Ga Al Ga Fe Cr, ×1, 15.54, +93.8
Sc Ga Cr Fe Ga Al, ×1, 15.68, +108.0
Sc Al Ga Ga Cr Fe, ×1, 15.56, +97.7
Sc Al Fe Ga Cr Ga, ×1, 15.68, +104.6
Sc Fe Ga Ga Al Cr, ×1, 15.68, +101.1
Sc Fe Al Cr Ga Ga, ×1, 15.69, +104.6
Cr Al Ga Sc Fe Ga, ×1, 15.56, +106.5
Cr Fe Ga Sc Ga Al, ×1, 15.61, +105.6
Cr Ga Al Ga Fe Sc, ×1, 15.65, +106.1
Ga Al Ga Sc Fe Cr, ×1, 15.45, +105.1
Sc Cr Al Fe Ga Ga, ×1, 15.73, +104.7
Cr Al Ga Fe Ga Sc, ×1, 15.65, +106.0
Sc Al Ga Fe Ga Cr, ×1, 15.53, +94.2
Cr Ga Fe Sc Ga Al, ×1, 15.56, +103.2
Fe Ga Ga Sc Cr Al, ×1, 15.57, +97.4, left the framework
Sc Cr Fe Ga Ga Al, ×1, 15.77, +105.4
Sc Cr Fe Al Ga Ga, ×1, 15.76, +106.0
Sc Ga Al Cr Ga Fe, ×1, 15.53, +96.8
Sc Cr Ga Al Ga Fe, ×1, 15.70, +106.8
Sc Ga Fe Ga Al Cr, ×1, 15.61, +96.7

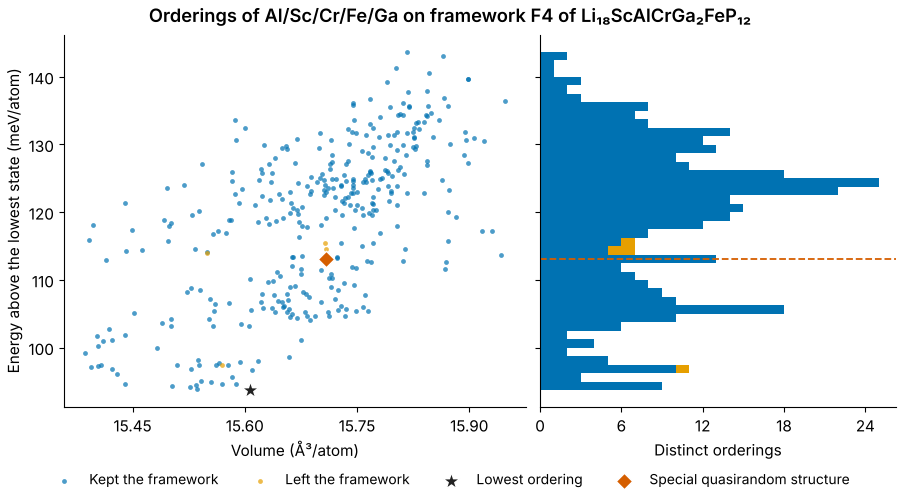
The 360 distinct orderings of Al/Sc/Cr/Fe/Ga in the 36-atom cell of framework F4 lie from +93.7 to +143.7 meV/atom once relaxed. The special quasirandom structure lies at +113.1. The mean over all arrangements is +118.5. In 4 the atoms left the framework.
